# Polymorphs under pressure: Ta5Sb4As5Se8N18, polymorph F1

DFT here is VASP in r²SCAN+rVV10.

The nominal charges in Ta5Sb4As5Se8N18 are Ta +5, Sb +5, As +5, Se -2 and N -3.

## The polymorphs of Ta5Sb4As5Se8N18 under pressure

Pressure favours the denser polymorph, since its free energy rises at a rate equal to its volume. All are counted from F1, which has the lowest free energy at 300 K among those calculated in DFT, though it need not have the lowest static energy. To first order, one that lies ΔF above it and differs in volume by ΔV overtakes it at P = −ΔF/ΔV, where one GPa times one Å³ is 6.2415 meV. The static energy ΔE gives a second estimate, without vibrations or the orderings' entropy.

No new runs are needed for this. A static energy is that of the polymorph's lowest state, as it was relaxed for the ranking in r²SCAN+rVV10, with no spin–orbit coupling, and a volume is the mean over its states by their shares at 300 K. The free energies are those of the polymorphs' ranking, which adds the learned potential's harmonic vibrations and the orderings' entropy to DFT's energies. A relaxation settles a volume only roughly, so a ΔV within a chosen 0.5%, here 0.109 Å³/atom, is taken to leave the crossing unresolved.

| polymorph | volume (Å³/atom) | ΔV (Å³/atom) | ΔF at 300 K (meV/atom) | static ΔE (meV/atom) | crossing at 300 K (GPa) | static crossing (GPa) |
| --- | --- | --- | --- | --- | --- | --- |
| F1 | 21.898 | 0.000 | 0.00 | 0.00 | — | — |
| S3 | 21.864 | -0.034 | +1.60 | +3.57 | unresolved | unresolved |
| F2 | 21.813 | -0.085 | +2.25 | +3.87 | unresolved | unresolved |
| S2 | 21.899 | +0.001 | +2.63 | +3.29 | unresolved | unresolved |
| F3 | 21.851 | -0.047 | +3.29 | +4.88 | unresolved | unresolved |
| S8 | 21.950 | +0.052 | +5.42 | +5.89 | unresolved | unresolved |
| S11 | 22.879 | +0.981 | +5.50 | +8.08 | none | none |
| S7 | 22.403 | +0.505 | +6.01 | +6.31 | none | none |
| S12 | 23.164 | +1.266 | +6.07 | +8.55 | none | none |
| S6 | 21.898 | 0.000 | +7.38 | +6.95 | unresolved | unresolved |
| S32 | 23.329 | +1.431 | +7.59 | +11.89 | none | none |
| S41 | 23.200 | +1.302 | +9.41 | +12.92 | none | none |

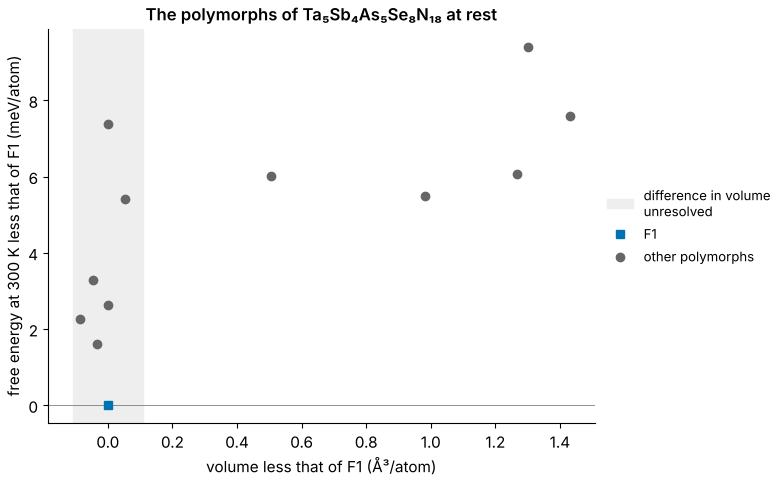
Each polymorph's free energy at 300 K against its static volume, both counted from those of F1. Pressure favours the points to the left.

First order neglects that two polymorphs may compress differently, so it holds only at a pressure that is small beside the bulk modulus. That of F1, as Reuss's bound from its elastic tensor, is 12.3 GPa, and the order is followed to a fifth of it, 2.5 GPa. No polymorph that is more than 0.5% denser overtakes F1 at 300 K up to 2.5 GPa. Allowing for a volume that is up to 0.109 Å³/atom smaller than calculated, S3 and F2 might overtake F1 below 2.5 GPa.

### How far to trust it

The thermal terms are the learned potential's and harmonic, which is poor for a polymorph with soft modes, and nothing here measures their error. The volumes are static ones at rest, so thermal expansion is left out. Only polymorphs that were calculated in DFT are compared, so a denser one that is high at rest would be missed, and so would decomposition into other compounds. These energies and volumes predate the reruns of the doubtful DFT relaxations of F1, S3, F3 and S6.
